# Bound pairs of defects: TaVCu18As3PO24, polymorph S51

The nominal charges in TaVCu18As3PO24 are Ta +5, V +5, Cu +1, As +5, P +5 and O -2.

Defects of opposite charge attract, and two antisites that undo each other can sit side by side. So the cheapest neutral exchanges or pairs of vacancies were put in one cell and relaxed, the first on its chosen site and the second on the nearest site of its kind. A vacancy near its own interstitial wasn't tried. Such a pair may heal, but where it doesn't it can be much cheaper than the two apart. Such a cell is neutral, but its dipole still meets its images. That is taken away as for two point charges, of the size that the two have when apart, in the static permittivity, and half of it joins the error bar, taken at their nominal charges if those are larger.

The supercell of 96 atoms, the settings of VASP's r²SCAN+rVV10, the formation energy and the crystal's chemical potentials are those of the native point defects. There the perfect cell's energy was −991.6227 eV, and HSE06's band edges gave E_v = 4.384 eV and a gap of 1.59 eV.

## The Ta-on-V antisite with the V-on-Ta antisite

The two sites are 5.62 Å apart in the perfect crystal. VASP printed this energy after each step of the relaxation, in eV, and then these last iterations.

```
   1 F= -.98942886E+03 E0= -.98942886E+03  d E =-.129535E-13
   1 F= -.99084013E+03 E0= -.99084013E+03  d E =-.990840E+03
   2 F= -.99150059E+03 E0= -.99150059E+03  d E =-.991501E+03
   3 F= -.99145985E+03 E0= -.99145985E+03  d E =-.991460E+03
   4 F= -.99158483E+03 E0= -.99158483E+03  d E =-.991585E+03
   5 F= -.99158847E+03 E0= -.99158847E+03  d E =-.991588E+03
   6 F= -.99160187E+03 E0= -.99160187E+03  d E =-.991602E+03
   7 F= -.99160273E+03 E0= -.99160273E+03  d E =-.991603E+03
   8 F= -.99160562E+03 E0= -.99160562E+03  d E =-.991606E+03
   9 F= -.99160614E+03 E0= -.99160614E+03  d E =-.991606E+03
  10 F= -.99160696E+03 E0= -.99160696E+03  d E =-.991607E+03
  11 F= -.99160571E+03 E0= -.99160571E+03  d E =-.991606E+03
  12 F= -.99160635E+03 E0= -.99160635E+03  d E =-.991606E+03
  13 F= -.99160536E+03 E0= -.99160536E+03  d E =-.991605E+03
   1 F= -.99160682E+03 E0= -.99160682E+03  d E =-.128797E-17

       N       E                     dE             d eps       ncg     rms          rms(c)
...
DAV:   3    -0.991618512402E+03    0.17215E-01   -0.13739E-01  1456   0.291E+00    0.822E-01
DAV:   4    -0.991608133884E+03    0.10379E-01   -0.70335E-02  1448   0.149E+00    0.476E-01
DAV:   5    -0.991607348814E+03    0.78507E-03   -0.30765E-02  1424   0.162E+00    0.288E-01
DAV:   6    -0.991606720333E+03    0.62848E-03   -0.96772E-03  1208   0.935E-01    0.146E-01
DAV:   7    -0.991606819413E+03   -0.99080E-04   -0.41292E-03  1136   0.436E-01    0.964E-02
DAV:   8    -0.991606817204E+03    0.22085E-05   -0.12510E-03   680   0.348E-01
   1 F= -.99160682E+03 E0= -.99160682E+03  d E =-.128797E-17

  free  energy   TOTEN  =      -991.60681720 eV
  energy  without entropy=     -991.60681720  energy(sigma->0) =     -991.60681720
```

With the other k-point the same atoms gave this.

```
   1 F= -.99161772E+03 E0= -.99161772E+03  d E =-.428762E-15
```

Among the native defects, the two relaxed states gave these values.

| State | E_defect − E_perfect (eV) | Far atoms' constant (V) | E_corr (eV) | E_f against the pure elements, at E_F = 0 (eV) |
|---|---|---|---|---|
| Ta-on-V antisite at 0 | −35.106 | 0.000 | 0.000 | −0.50 |
| V-on-Ta antisite at 0 | 35.159 | 0.000 | 0.000 | 0.56 |

The pair's cell lies −991.6068 − (−991.6227) = 0.016 eV from the perfect one, and its largest force ended at 0.036 eV/Å. The relaxation and the second sampling of k took 18 min of wall time on 16 CPU cores. Far apart the two are cheapest at charges 0 and 0, where they cost (−35.106) + (0.000) + (35.159) + (0.000) = 0.053 eV, counting each one's difference and its correction. Their binding energy is 0.053 − (0.016) = 0.04 ± 0.01 eV, where a positive value means that they attract. The error bar covers the k-points, the corrections and the three relaxations, and leaves out strain between images and the functional. An exchange adds and removes nothing, so the pair costs 0.02 eV under any conditions.

## The As-on-P antisite with the P-on-As antisite

The two sites are 4.48 Å apart in the perfect crystal. VASP printed this energy after each step of the relaxation, in eV, and then these last iterations.

```
   1 F= -.98723954E+03 E0= -.98723954E+03  d E =-.401782E-12
   1 F= -.99114853E+03 E0= -.99114853E+03  d E =-.991149E+03
   2 F= -.99135184E+03 E0= -.99135184E+03  d E =-.991352E+03
   3 F= -.99149288E+03 E0= -.99149288E+03  d E =-.991493E+03
   4 F= -.99148072E+03 E0= -.99148072E+03  d E =-.991481E+03
   5 F= -.99154210E+03 E0= -.99154210E+03  d E =-.991542E+03
   6 F= -.99153885E+03 E0= -.99153885E+03  d E =-.991539E+03
   7 F= -.99154741E+03 E0= -.99154741E+03  d E =-.991547E+03
   8 F= -.99154757E+03 E0= -.99154757E+03  d E =-.991548E+03
   9 F= -.99154857E+03 E0= -.99154857E+03  d E =-.991549E+03
  10 F= -.99154818E+03 E0= -.99154818E+03  d E =-.991548E+03
  11 F= -.99154905E+03 E0= -.99154905E+03  d E =-.991549E+03
  12 F= -.99154718E+03 E0= -.99154718E+03  d E =-.991547E+03
  13 F= -.99154933E+03 E0= -.99154933E+03  d E =-.991549E+03
   1 F= -.99154866E+03 E0= -.99154866E+03  d E =-.807426E-21

       N       E                     dE             d eps       ncg     rms          rms(c)
...
DAV:   4    -0.991551220697E+03    0.11931E-01   -0.11078E-01  1400   0.157E+00    0.677E-01
DAV:   5    -0.991550070853E+03    0.11498E-02   -0.58640E-02  1456   0.209E+00    0.414E-01
DAV:   6    -0.991548714227E+03    0.13566E-02   -0.15575E-02  1304   0.112E+00    0.229E-01
DAV:   7    -0.991548752508E+03   -0.38281E-04   -0.84619E-03  1328   0.580E-01    0.175E-01
DAV:   8    -0.991548735517E+03    0.16991E-04   -0.37286E-03  1144   0.446E-01    0.978E-02
DAV:   9    -0.991548658429E+03    0.77088E-04   -0.36600E-04   464   0.186E-01
   1 F= -.99154866E+03 E0= -.99154866E+03  d E =-.807426E-21

  free  energy   TOTEN  =      -991.54865843 eV
  energy  without entropy=     -991.54865843  energy(sigma->0) =     -991.54865843
```

With the other k-point the same atoms gave this.

```
   1 F= -.99155122E+03 E0= -.99155122E+03  d E =-.589958E-16
```

Among the native defects, the two relaxed states gave these values.

| State | E_defect − E_perfect (eV) | Far atoms' constant (V) | E_corr (eV) | E_f against the pure elements, at E_F = 0 (eV) |
|---|---|---|---|---|
| As-on-P antisite at 0 | −1.748 | 0.000 | 0.000 | 3.95 |
| P-on-As antisite at 0 | 1.807 | 0.000 | 0.000 | −3.89 |

The pair's cell lies −991.5487 − (−991.6227) = 0.074 eV from the perfect one, and its largest force ended at 0.056 eV/Å. The relaxation and the second sampling of k took 27 min of wall time on 16 CPU cores. Far apart the two are cheapest at charges 0 and 0, where they cost (−1.748) + (0.000) + (1.807) + (0.000) = 0.059 eV, counting each one's difference and its correction. Their binding energy is 0.059 − (0.074) = −0.01 ± 0.01 eV, where a positive value means that they attract. The error bar covers the k-points, the corrections and the three relaxations, and leaves out strain between images and the functional. An exchange adds and removes nothing, so the pair costs 0.07 eV under any conditions.

## The As-on-Ta antisite with the Ta-on-As antisite

The two sites are 4.49 Å apart in the perfect crystal. VASP printed this energy after each step of the relaxation, in eV, and then these last iterations.

```
   1 F= -.98787890E+03 E0= -.98787890E+03  d E =-.146890E-43
   1 F= -.99073133E+03 E0= -.99073133E+03  d E =-.990731E+03
   2 F= -.99112657E+03 E0= -.99112657E+03  d E =-.991127E+03
   3 F= -.99145264E+03 E0= -.99145264E+03  d E =-.991453E+03
   4 F= -.99150509E+03 E0= -.99150509E+03  d E =-.991505E+03
   5 F= -.99152845E+03 E0= -.99152845E+03  d E =-.991528E+03
   6 F= -.99156030E+03 E0= -.99156030E+03  d E =-.991560E+03
   7 F= -.99156891E+03 E0= -.99156891E+03  d E =-.991569E+03
   8 F= -.99157666E+03 E0= -.99157666E+03  d E =-.991577E+03
   9 F= -.99158089E+03 E0= -.99158089E+03  d E =-.991581E+03
  10 F= -.99158386E+03 E0= -.99158386E+03  d E =-.991584E+03
  11 F= -.99158428E+03 E0= -.99158428E+03  d E =-.991584E+03
  12 F= -.99158548E+03 E0= -.99158548E+03  d E =-.991585E+03
  13 F= -.99158611E+03 E0= -.99158611E+03  d E =-.991586E+03
  14 F= -.99158690E+03 E0= -.99158690E+03  d E =-.991587E+03
  15 F= -.99158607E+03 E0= -.99158607E+03  d E =-.991586E+03
  16 F= -.99158727E+03 E0= -.99158727E+03  d E =-.991587E+03
   1 F= -.99158553E+03 E0= -.99158553E+03  d E =-.110152E-22

       N       E                     dE             d eps       ncg     rms          rms(c)
...
DAV:   4    -0.991589269722E+03    0.89873E-02   -0.19890E-01  1376   0.277E+00    0.867E-01
DAV:   5    -0.991586879948E+03    0.23898E-02   -0.78861E-02  1456   0.219E+00    0.515E-01
DAV:   6    -0.991585509913E+03    0.13700E-02   -0.24328E-02  1344   0.120E+00    0.298E-01
DAV:   7    -0.991585616623E+03   -0.10671E-03   -0.14205E-02  1240   0.100E+00    0.203E-01
DAV:   8    -0.991585539830E+03    0.76794E-04   -0.46829E-03  1040   0.693E-01    0.913E-02
DAV:   9    -0.991585532517E+03    0.73122E-05   -0.90081E-04   640   0.274E-01
   1 F= -.99158553E+03 E0= -.99158553E+03  d E =-.110152E-22

  free  energy   TOTEN  =      -991.58553252 eV
  energy  without entropy=     -991.58553252  energy(sigma->0) =     -991.58553252
```

With the other k-point the same atoms gave this.

```
   1 F= -.99156194E+03 E0= -.99156194E+03  d E =-.182528E-13
```

Among the native defects, the two relaxed states gave these values.

| State | E_defect − E_perfect (eV) | Far atoms' constant (V) | E_corr (eV) | E_f against the pure elements, at E_F = 0 (eV) |
|---|---|---|---|---|
| As-on-Ta antisite at 0 | 38.893 | 0.000 | 0.000 | 5.07 |
| Ta-on-As antisite at 0 | −38.808 | 0.000 | 0.000 | −4.99 |

The pair's cell lies −991.5855 − (−991.6227) = 0.037 eV from the perfect one, and its largest force ended at 0.061 eV/Å. The relaxation and the second sampling of k took 19 min of wall time on 16 CPU cores. Far apart the two are cheapest at charges 0 and 0, where they cost (38.893) + (0.000) + (−38.808) + (0.000) = 0.085 eV, counting each one's difference and its correction. Their binding energy is 0.085 − (0.037) = 0.05 ± 0.01 eV, where a positive value means that they attract. The error bar covers the k-points, the corrections and the three relaxations, and leaves out strain between images and the functional. An exchange adds and removes nothing, so the pair costs 0.04 eV under any conditions.

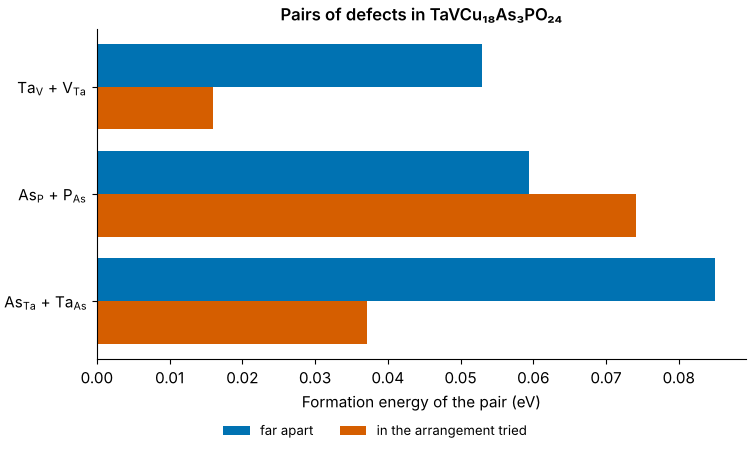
Each neutral pair's formation energy with its two defects far apart, and with the second on the nearest site of its kind to the first one's chosen site, which needn't be the closest pair in the crystal. The difference is their binding energy. A subscript is the site.

One arrangement of each pair was tried: the first defect on its chosen site, and the second on the nearest to that, which needn't be its own best. Another may bind more strongly.
